# Local structure and the atoms' vibrations: Sr2HSN, polymorph S1

The nominal charges in Sr2HSN are Sr +2, H +1, S -2 and N -3.

The phonons here are calculated in the learned interatomic potential that was used for the structure search.

Total scattering and X-ray absorption fine structure see distances between atoms, blurred by vibration. Neighbours tend to move together, so the blur is less than their separate motions would give. For two atoms joined by the unit vector d, the mean square relative displacement is σ² = d·U₁·d + d·U₂·d − 2⟨(d·u₁)(d·u₂)⟩, where U is an atom's own mean square displacement and the last term is summed over all the phonons with their phases.

## Polymorph S1

The phonons are the learned potential's, from a supercell of 280 atoms and a mesh of 18×12×4 wave vectors. Distances are those of its static structure, with no thermal expansion.

### Near contacts

Each row is a set of contacts that symmetry makes equal, in the first shell of its two elements. Two elements are listed if their shortest distance is within 1.25 times the larger of their nearest-neighbour distances. A shell ends at the widest gap in their distances that begins within 1.35 times the shortest. σ² is in Å². The last column is the share of the two atoms' separate motion at 300 K that their moving together removes.

| Pair | Length (Å) | In the primitive cell | σ² at 20 K | σ² at 100 K | σ² at 200 K | σ² at 300 K | σ² at 450 K | σ² at 600 K | Correlation |
| --- | --- | --- | --- | --- | --- | --- | --- | --- | --- |
| H–N | 1.034 | 4 | 0.0055 | 0.0055 | 0.0055 | 0.0055 | 0.0055 | 0.0055 | 79% |
| H–S | 3.143 | 8 | 0.0217 | 0.0238 | 0.0293 | 0.0363 | 0.0483 | 0.0612 | 3% |
| H–S | 3.788 | 4 | 0.0321 | 0.0340 | 0.0394 | 0.0471 | 0.0612 | 0.0768 | 3% |
| Sr–H | 2.654 | 8 | 0.0299 | 0.0304 | 0.0327 | 0.0371 | 0.0462 | 0.0569 | 27% |
| Sr–H | 2.709 | 4 | 0.0171 | 0.0183 | 0.0209 | 0.0244 | 0.0307 | 0.0378 | 23% |
| Sr–H | 2.998 | 8 | 0.0281 | 0.0297 | 0.0342 | 0.0407 | 0.0526 | 0.0658 | 15% |
| Sr–H | 3.455 | 4 | 0.0091 | 0.0093 | 0.0102 | 0.0116 | 0.0139 | 0.0164 | 50% |
| Sr–N | 2.454 | 4 | 0.0042 | 0.0044 | 0.0055 | 0.0071 | 0.0098 | 0.0126 | 65% |
| Sr–N | 2.722 | 8 | 0.0055 | 0.0061 | 0.0085 | 0.0114 | 0.0162 | 0.0212 | 34% |
| Sr–N | 2.754 | 8 | 0.0057 | 0.0066 | 0.0094 | 0.0129 | 0.0184 | 0.0241 | 29% |
| Sr–S | 2.971 | 4 | 0.0036 | 0.0042 | 0.0063 | 0.0087 | 0.0126 | 0.0166 | 50% |
| Sr–S | 2.980 | 8 | 0.0036 | 0.0042 | 0.0062 | 0.0087 | 0.0125 | 0.0165 | 47% |
| Sr–S | 2.982 | 8 | 0.0037 | 0.0044 | 0.0066 | 0.0093 | 0.0134 | 0.0177 | 45% |
| Sr–S | 2.999 | 4 | 0.0038 | 0.0046 | 0.0070 | 0.0099 | 0.0143 | 0.0189 | 43% |

Where a shell is narrow, a measurement sees its thermal σ² and the static variance of its lengths added together. By kind, and split at any gap of over 0.2 Å, these are:

| Pair | Contacts in the primitive cell | Mean length (Å) | Static variance (Å²) | Thermal σ² at 20 K (Å²) | At 300 K | Range of lengths (Å) | Range of σ² at 300 K |
| --- | --- | --- | --- | --- | --- | --- | --- |
| H–N | 4 | 1.034 | 0.0000 | 0.0055 | 0.0055 | 1.034 to 1.034 | 0.0055 to 0.0055 |
| H–S from 3.14 Å | 8 | 3.143 | 0.0000 | 0.0217 | 0.0363 | 3.143 to 3.143 | 0.0363 to 0.0363 |
| H–S from 3.79 Å | 4 | 3.788 | 0.0000 | 0.0321 | 0.0471 | 3.788 to 3.788 | 0.0471 to 0.0471 |
| Sr–H from 2.65 Å | 12 | 2.672 | 0.0007 | 0.0256 | 0.0329 | 2.654 to 2.709 | 0.0244 to 0.0371 |
| Sr–H from 3.00 Å | 8 | 2.998 | 0.0000 | 0.0281 | 0.0407 | 2.998 to 2.998 | 0.0407 to 0.0407 |
| Sr–H from 3.46 Å | 4 | 3.455 | 0.0000 | 0.0091 | 0.0116 | 3.455 to 3.455 | 0.0116 to 0.0116 |
| Sr–N from 2.45 Å | 4 | 2.454 | 0.0000 | 0.0042 | 0.0071 | 2.454 to 2.454 | 0.0071 to 0.0071 |
| Sr–N from 2.72 Å | 16 | 2.738 | 0.0003 | 0.0056 | 0.0121 | 2.722 to 2.754 | 0.0114 to 0.0129 |
| Sr–S | 24 | 2.982 | 0.0001 | 0.0036 | 0.0091 | 2.971 to 2.999 | 0.0087 to 0.0099 |

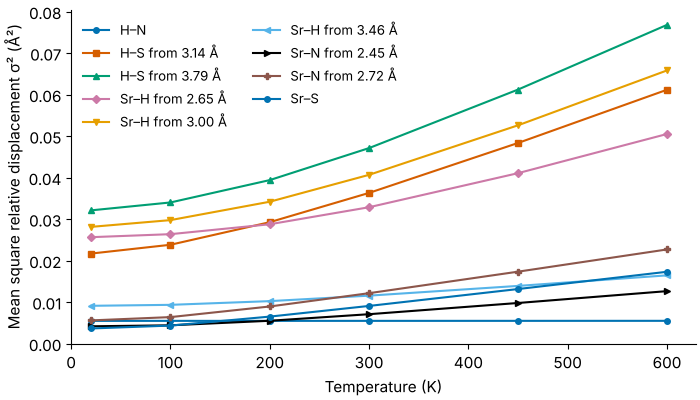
The mean σ² of each kind of near contact in S1. A stiff bond has a small value that rises slowly.

### Pair distribution

Every pair within 13.5 Å adds a Gaussian of variance σ² at its distance. With ρᵢⱼ(r) the pairs of two elements per Å and per atom, each counted from both of its atoms, ρ the atoms per Å³ and w an element's weight, G(r) = Σ wᵢ·wⱼ·ρᵢⱼ(r)/(⟨w⟩²·r) − 4πr·ρ. Here ρ = 1/19.080. For X-rays w is taken as the atomic number, and for neutrons it is the natural element's scattering length in pymatgen's table. That length is negative for H, whose pairs with the other elements give negative peaks. At 300 K, in 1/Å²:

| r (Å) | X-rays | neutrons |
| --- | --- | --- |
| 1.20 | −0.79 | −1.04 |
| 1.30 | −0.86 | −0.86 |
| 1.40 | −0.92 | −0.92 |
| 1.50 | −0.99 | −0.99 |
| 1.60 | −1.05 | −1.05 |
| 1.70 | −1.12 | −1.12 |
| 1.80 | −1.19 | −1.19 |
| 1.90 | −1.25 | −1.25 |
| 2.00 | −1.32 | −1.32 |
| 2.10 | −1.38 | −1.40 |
| 2.20 | −1.44 | −1.48 |
| 2.30 | −1.40 | −1.20 |
| 2.40 | −1.10 | 0.11 |
| 2.50 | −0.99 | 0.34 |
| 2.60 | −0.82 | 0.85 |
| 2.70 | −0.25 | 3.30 |
| 2.80 | 0.30 | 2.88 |
| 2.90 | 2.28 | 1.34 |
| 3.00 | 3.17 | 0.53 |
| 3.10 | 0.32 | −1.45 |
| 3.20 | −1.69 | −2.54 |
| 3.30 | −2.06 | −2.58 |
| 3.40 | −2.05 | −2.43 |
| 3.50 | −1.83 | −2.03 |
| 3.60 | −0.81 | −1.23 |
| 3.70 | 1.54 | 0.16 |
| 3.80 | 4.30 | 2.31 |
| 3.90 | 5.05 | 4.21 |
| 4.00 | 3.80 | 5.10 |
| 4.10 | 2.51 | 4.67 |
| 4.20 | 1.51 | 2.67 |
| 4.30 | 0.36 | 0.15 |
| 4.40 | −0.63 | −1.40 |
| 4.50 | −1.01 | −1.58 |
| 4.60 | −0.60 | −0.70 |
| 4.70 | −0.63 | −0.32 |
| 4.80 | −1.12 | −0.66 |
| 4.90 | −0.71 | −0.17 |
| 5.00 | −0.17 | 0.06 |
| 5.10 | −1.01 | −1.44 |
| 5.20 | −2.18 | −2.73 |
| 5.30 | −2.15 | −2.40 |
| 5.40 | −1.37 | −1.79 |
| 5.50 | −1.45 | −2.14 |
| 5.60 | −2.23 | −2.81 |
| 5.70 | −2.34 | −2.83 |
| 5.80 | −1.15 | −1.87 |
| 5.90 | 0.66 | −0.34 |
| 6.00 | 0.96 | 0.06 |
| 6.10 | −0.03 | −0.60 |
| 6.20 | −0.41 | 0.26 |
| 6.30 | 0.52 | 3.31 |
| 6.40 | 1.96 | 5.68 |
| 6.50 | 2.12 | 4.92 |
| 6.60 | 1.11 | 2.21 |
| 6.70 | 0.78 | 0.28 |
| 6.80 | 2.10 | 1.00 |
| 6.90 | 3.33 | 3.07 |
| 7.00 | 3.56 | 4.42 |
| 7.10 | 3.44 | 4.43 |
| 7.20 | 2.08 | 2.38 |
| 7.30 | −0.30 | −1.01 |
| 7.40 | −2.19 | −3.70 |
| 7.50 | −2.96 | −4.80 |
| 7.60 | −3.12 | −4.97 |
| 7.70 | −3.31 | −4.95 |
| 7.80 | −2.94 | −4.31 |
| 7.90 | −1.29 | −2.48 |
| 8.00 | −0.10 | −1.02 |

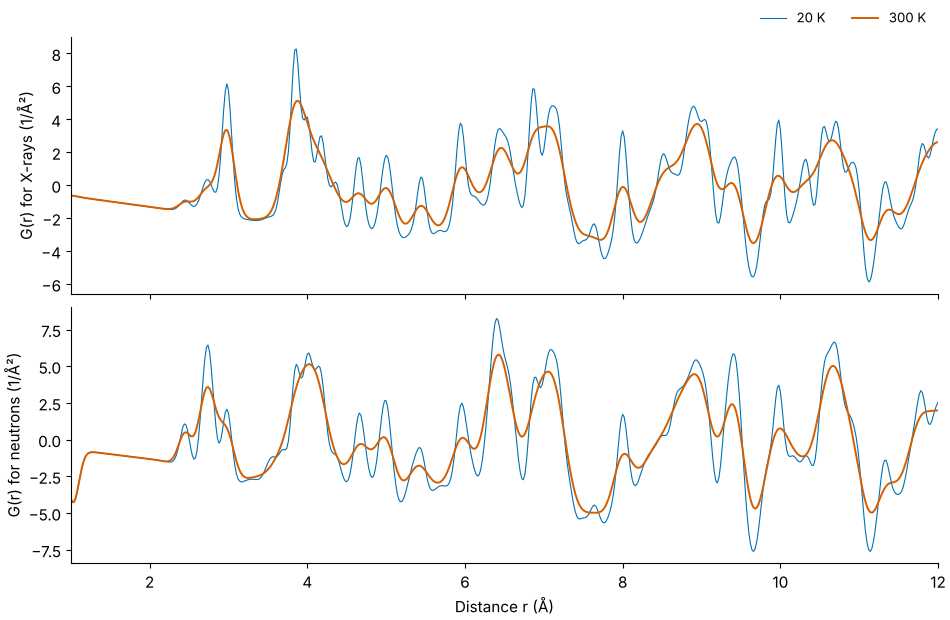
The reduced pair distribution function of S1 at 20 and 300 K, weighted for X-rays and for neutrons. The peaks' widths come from harmonic vibration alone, with no instrument's blur.

### Kinetic energies and isotopes

An atom's kinetic energy K is half of its share of every mode's energy, and its mean force constant is its mass times its mean square angular frequency. K exceeds the classical 3kT/2 by an amount that, when hot, goes as the force constant over the mass, so among one element's sites the stiffest draws the heavy isotopes most. Modes too soft to count elsewhere are given their classical energy here. For a nominal isotope one unit heavier than the element's mean mass m, whether or not it has one, ln β = (K/kT − 3/2)/(m + 1), to first order in the mass. For the first site below at 300 K that is (137.213/25.852 − 1.5)/(1.01 + 1) = 1896.23×10⁻³. Between two phases at equilibrium the difference of their 1000 ln β is the vibrational part of the fractionation, per thousand. In the heaviest elements the nucleus's size matters more.

| Element | Atoms | Nearest neighbour (Å) | K at 20 K (meV) | K at 300 K | K at 600 K | Force constant (N/m) | 1000 ln β at 300 K | At 600 K |
| --- | --- | --- | --- | --- | --- | --- | --- | --- |
| H | 4 | 1.034 | 131.988 | 137.213 | 156.932 | 213 | 1896.23 | 764.54 |
| N | 4 | 1.034 | 34.363 | 51.521 | 86.111 | 274 | 32.85 | 11.03 |
| S | 4 | 2.971 | 19.570 | 42.201 | 79.296 | 89 | 4.01 | 1.02 |
| Sr | 4 | 2.454 | 12.237 | 40.315 | 78.337 | 109 | 0.67 | 0.17 |
| Sr | 4 | 2.654 | 11.806 | 40.154 | 78.253 | 97 | 0.60 | 0.15 |

## Limits

As a test, six supercells were drawn from the harmonic phonons' own distribution of displacements, with zero-point motion. This is the rms force that the harmonic constants miss in them, as a share of the whole, at the first of 100, 300 and 600 K where it passes 40%. A large share need not shift an element's mean frequency much.

| T (K) | All atoms of S1 | H | N | S | Sr |
| --- | --- | --- | --- | --- | --- |
| 100 | 52% | 53% | 53% | 13% | 24% |

The motion is harmonic, so the peaks are symmetric. These values have no error bar of their own. In S1 52% of the rms force at 100 K isn't harmonic, so its values at that temperature and above are rough. No separate long-range electric term is added to the phonons, so the splitting of longitudinal from transverse optical modes is missing at Γ and rough near it. A shell ends at the widest gap in its distances that begins within 1.35 times the shortest. For loose contacts a small change of structure can move that end far, so their counts and means can't be compared between polymorphs. The H–S contacts stop at 3.788 Å, and the next is at 4.435 Å. Hydrogen's ln β is rough, since it is first order in a mass that doubles.
